# Polymorphs under pressure: K2Tl2Ag2Sn9Au3Cl27, polymorph S6

DFT here is VASP in r²SCAN+rVV10.

The nominal charges in K2Tl2Ag2Sn9Au3Cl27 are K +1, Tl +1, Ag +1, Sn +2, Au +1 and Cl -1.

## The polymorphs of K2Tl2Ag2Sn9Au3Cl27 under pressure

Pressure favours the denser polymorph, since its free energy rises at a rate equal to its volume. All are counted from S6, which has the lowest free energy at 300 K among those calculated in DFT, though it need not have the lowest static energy. To first order, one that lies ΔF above it and differs in volume by ΔV overtakes it at P = −ΔF/ΔV, where one GPa times one Å³ is 6.2415 meV. The static energy ΔE gives a second estimate, without vibrations or the orderings' entropy.

No new runs are needed for this. A static energy is that of the polymorph's lowest state, as it was relaxed for the ranking in r²SCAN+rVV10, with no spin–orbit coupling, and a volume is the mean over its states by their shares at 300 K. The free energies are those of the polymorphs' ranking, which adds the learned potential's harmonic vibrations and the orderings' entropy to DFT's energies. A relaxation settles a volume only roughly, so a ΔV within a chosen 0.5%, here 0.145 Å³/atom, is taken to leave the crossing unresolved.

| polymorph | volume (Å³/atom) | ΔV (Å³/atom) | ΔF at 300 K (meV/atom) | static ΔE (meV/atom) | crossing at 300 K (GPa) | static crossing (GPa) |
| --- | --- | --- | --- | --- | --- | --- |
| S6 | 28.929 | 0.000 | 0.00 | 0.00 | — | — |
| S2 | 28.991 | +0.062 | +0.33 | -0.49 | unresolved | unresolved |
| F1 | 28.928 | -0.001 | +0.52 | +0.34 | unresolved | unresolved |
| S153 | 28.416 | -0.513 | +1.63 | +5.50 | 0.51 | 1.72 |
| S156 | 28.443 | -0.486 | +1.93 | +4.94 | 0.64 | 1.63 |
| S13 | 29.086 | +0.157 | +2.73 | +1.67 | none | none |
| S25 | 28.864 | -0.065 | +3.03 | +3.04 | unresolved | unresolved |
| S168 | 28.614 | -0.315 | +3.42 | +7.16 | 1.74 | above 2.9 |
| S27 | 29.083 | +0.154 | +3.51 | +3.19 | none | none |
| S35 | 29.453 | +0.524 | +4.32 | +4.94 | none | none |
| S37 | 29.383 | +0.454 | +4.74 | +4.79 | none | none |
| S192 | 28.118 | -0.811 | +6.61 | +8.14 | 1.31 | 1.61 |

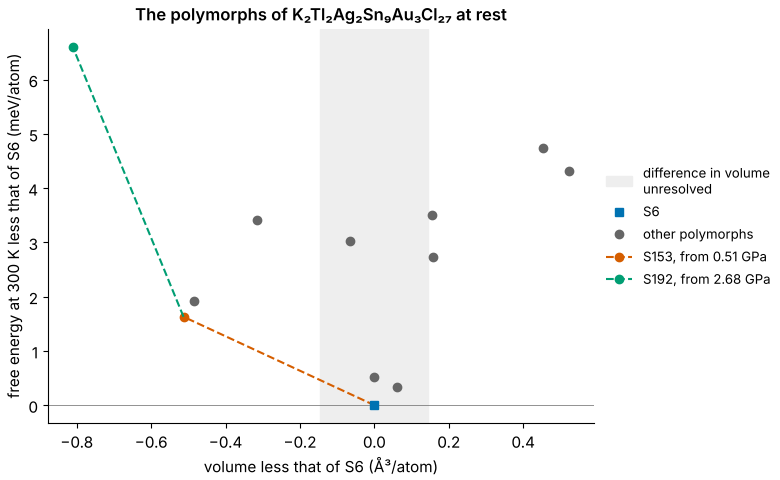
Each polymorph's free energy at 300 K against its static volume, both counted from those of S6. Pressure favours the points to the left. A dashed line leads to each polymorph that takes over, and its steepness is proportional to the pressure at which it does.

First order neglects that two polymorphs may compress differently, so it holds only at a pressure that is small beside the bulk modulus. That of S6 is 14.7 GPa, and the order is followed to a fifth of it, 2.9 GPa. At 300 K, S153 takes over from S6 at 1.63/(0.513 × 6.2415) = 0.51 GPa. Moving their difference in volume by 0.145 either way makes that 0.40 to 0.71 GPa, and each meV per atom of error in their free energies moves it by 0.31 GPa. At 300 K, S192 takes over from S153 at 4.98/(0.298 × 6.2415) = 2.68 GPa. Moving their difference in volume by 0.145 either way makes that 1.80 to above 2.9 GPa, and each meV per atom of error in their free energies moves it by 0.54 GPa. Allowing for a volume that is up to 0.145 Å³/atom smaller than calculated, S156 might overtake S6 below 0.51 GPa. Allowing for a volume that is up to 0.145 Å³/atom smaller than calculated, S156 might overtake S153 below 2.68 GPa.

warning: A takeover at over about a twelfth of the bulk modulus can be far off in first order, or not happen at all. The less dense polymorph is often the softer, so the difference in volume shrinks under pressure, which no range here covers.

### How far to trust it

The thermal terms are the learned potential's and harmonic, which is poor for a polymorph with soft modes, and nothing here measures their error. The volumes are static ones at rest, so thermal expansion is left out. Only polymorphs that were calculated in DFT are compared, so a denser one that is high at rest would be missed, and so would decomposition into other compounds.
